# The orderings of Co3Mo5F26 on framework F1

The nominal charges in Co3Mo5F26 are Co +2, Mo +4 and F -1. This lists ways in which its elements can be arranged on one framework, each relaxed, atoms and cell together. These energies come from a learned interatomic potential, not from DFT, and are for static structures at zero pressure.

Framework F1 was taken from state S1. In its cell of 34 atoms, Co and Mo share sites, which gives 56 arrangements. With the shared sites taken as alike it has space group P-1, and 2 symmetry operations map the cell on itself. Symmetry leaves 31 distinct ones, and all were relaxed.

The mean cell, in Å and degrees: a 5.093, b 7.520, c 12.096, α 106.3, β 92.4, γ 91.6
Its other atoms, in fractional coordinates:
F 0.335 0.667 0.883
F 0.232 0.254 0.814
F 0.142 0.228 0.183
F 0.264 0.820 0.114
F 0.735 0.179 0.886
F 0.860 0.773 0.818
F 0.338 0.607 0.268
F 0.800 0.477 0.353
F 0.669 0.880 0.412
F 0.821 0.032 0.649
F 0.134 0.751 0.504
F 0.767 0.746 0.185
F 0.201 0.523 0.647
F 0.202 0.026 0.961
F 0.868 0.249 0.497
F 0.793 0.973 0.040
F 0.402 0.894 0.735
F 0.175 0.414 0.036
F 0.662 0.395 0.732
F 0.300 0.383 0.414
F 0.179 0.967 0.351
F 0.333 0.119 0.588
F 0.824 0.586 0.963
F 0.598 0.105 0.267
F 0.664 0.332 0.117
F 0.701 0.617 0.586
The shared sites:
1 0.530 0.646 0.740
2 0.001 0.000 0.500
3 0.471 0.354 0.261
4 0.523 0.150 0.741
5 0.000 0.500 0.499
6 0.478 0.850 0.260
7 0.959 0.224 0.030
8 0.041 0.780 0.970

Each line gives the elements on the shared sites in that order, the space group before relaxing if it isn't P1, the number of arrangements that symmetry makes the same as this one, the relaxed volume in Å³/atom, and the energy in meV per atom above the lowest state of Co3Mo5F26 that the search found. 

Mo Mo Mo Co Co Co Mo Mo, P-1, ×1, 12.95, +17.0
Mo Co Mo Co Mo Co Mo Mo, P-1, ×1, 12.96, +125.1
Co Co Co Mo Mo Mo Mo Mo, P-1, ×1, 13.21, 0.0
Mo Mo Mo Mo Co Co Co Mo, ×2, 12.95, +24.7
Mo Mo Co Mo Mo Mo Co Co, ×2, 13.20, +114.0
Co Mo Mo Mo Mo Co Mo Co, ×2, 13.05, +110.9
Co Mo Co Mo Co Mo Mo Mo, P-1, ×1, 13.03, +43.3
Mo Co Mo Mo Mo Co Co Mo, ×2, 12.84, +40.2
Mo Mo Co Mo Mo Co Mo Co, ×2, 13.04, +116.7
Mo Co Mo Mo Mo Mo Co Co, P-1, ×1, 13.06, +93.7
Mo Mo Mo Mo Co Co Mo Co, ×2, 12.83, +31.4
Mo Mo Co Mo Mo Co Co Mo, ×2, 13.08, +123.9
Mo Co Mo Mo Mo Co Mo Co, ×2, 13.00, +113.5
Mo Mo Mo Mo Co Mo Co Co, P-1, ×1, 13.19, +63.5
Mo Co Co Mo Co Mo Mo Mo, ×2, 13.06, +61.1
Co Mo Mo Mo Mo Co Co Mo, ×2, 13.09, +33.0
Mo Mo Co Co Mo Co Mo Mo, ×2, 12.92, +33.3
Mo Co Mo Mo Co Mo Co Mo, ×2, 12.81, +32.7
Co Mo Co Mo Mo Co Mo Mo, ×2, 13.09, +60.0
Mo Mo Co Mo Co Mo Mo Co, ×2, 13.00, +55.6
Mo Co Co Mo Mo Mo Mo Co, ×2, 13.24, +9.9
Mo Co Mo Mo Co Co Mo Mo, ×2, 13.08, +93.9
Co Mo Co Mo Mo Mo Co Mo, ×2, 13.15, +51.2
Mo Mo Mo Co Mo Co Co Mo, ×2, 13.22, +32.3
Co Co Mo Mo Mo Co Mo Mo, ×2, 13.02, +63.4
Mo Mo Co Mo Co Mo Co Mo, ×2, 13.10, +84.9
Mo Mo Mo Mo Mo Co Co Co, ×2, 13.08, +146.2
Mo Co Co Mo Mo Co Mo Mo, ×2, 13.09, +78.8
Mo Mo Co Mo Co Co Mo Mo, ×2, 13.02, +95.7
Co Mo Mo Mo Co Co Mo Mo, ×2, 13.11, +55.3
Mo Co Co Mo Mo Mo Co Mo, ×2, 13.11, +53.8

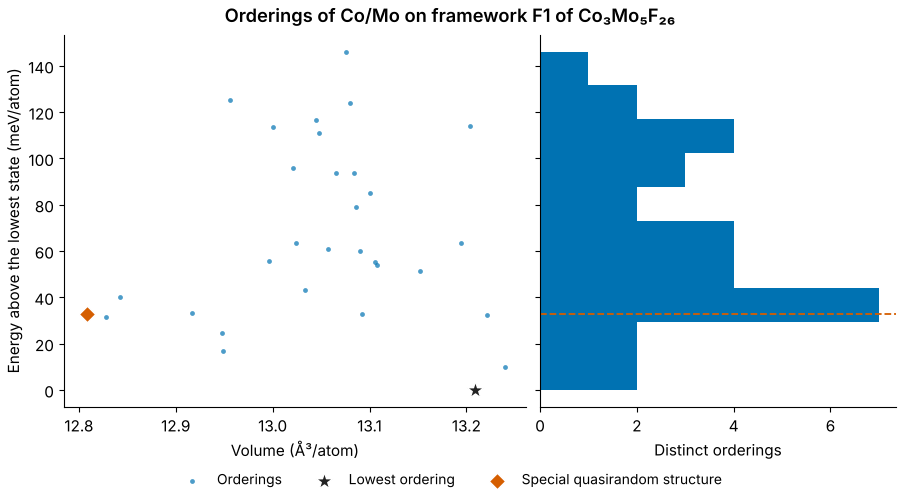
The 31 distinct orderings of Co/Mo in the 34-atom cell of framework F1 lie from 0.0 to +146.2 meV/atom once relaxed. The special quasirandom structure lies at +32.6. The mean over all arrangements is +67.4.
